# The search for the structures of K2NaCa6Ta6Tl2CuO24

The nominal charges in K2NaCa6Ta6Tl2CuO24 are K +1, Na +1, Ca +2, Ta +5, Tl +1, Cu +1 and O -2. A search relaxed 35067 starts, in cells of up to 42 atoms, and found 3095 distinct states, numbered from the lowest. These energies come from a learned interatomic potential, not from DFT, and are for static structures at zero pressure. They are in meV per atom above the lowest state. A structure is given by its space group, its conventional cell in Å and degrees, and one atom of each site, with its Wyckoff position and fractional coordinates. Wave vectors and meshes refer to the primitive cell that was calculated, which isn't always the one printed. An atom's neighbours are those within 1.2 times the distance of its nearest, with each distance scaled by the two atoms' covalent radii, and any within the sum of those radii.

## The course of the search

Of the states, 34 lie within 5 meV/atom of the lowest, 144 within 10, 686 within 25, 1467 within 50 and 2149 within 100. After the first search, 3 more lineages each began from starts of their own, and then all were merged. Before the merger the first search ended at +1.2 meV/atom, and the others at 0.0, 0.0 and +8.5. No start reached the lowest state directly: it came from changing or reordering another. Within 50 meV/atom of it, starts reached 1467 states, 823 of them only once and 213 twice. By the Chao1 estimate about 1581 more in that range were missed.

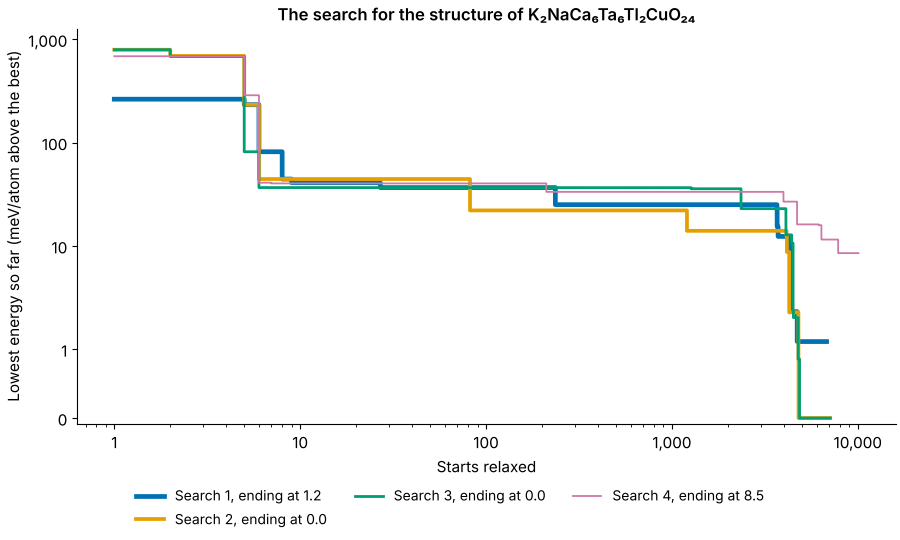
The lowest energy against the number of starts in 4 independent searches, which ended at 1.2, 0.0, 0.0 and 8.5 meV/atom above the lowest state. They were then merged, and 3,960 more starts, not shown, found nothing lower. The energy axis is linear up to 1 meV/atom and logarithmic above.

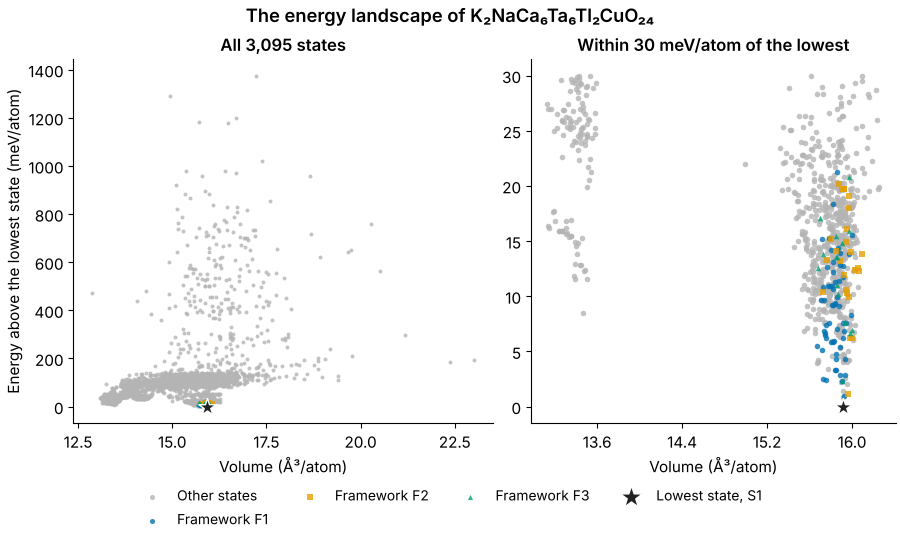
The energy and volume of the 3,095 states that the search relaxed fully, of which 776 lie within 30 meV/atom of the lowest. The lowest, S1, has space group Cm and 15.91 Å³/atom. Only the lower starts were followed to the end, so high states are under-counted. A framework's colour marks any state that loosely matches its geometry, in a cell of any size.

## The low-lying structures

S1, with 42 atoms in the cell that was calculated:
Cm; a 11.046, b 16.284, c 8.149, α 90.0, β 114.2, γ 90.0
K 2a 0.543 0.000 0.862
K 2a 0.946 0.000 0.062
Na 2a 0.391 0.000 0.123
Ca 4b 0.739 0.176 0.222
Ca 4b 0.409 0.181 0.551
Ca 4b 0.575 0.679 0.886
Ta 4b 0.743 0.815 0.722
Ta 4b 0.572 0.688 0.384
Ta 4b 0.406 0.814 0.052
Tl 2a 0.694 0.000 0.518
Tl 2a 0.011 0.000 0.576
Cu 2a 0.223 0.000 0.448
O 4b 0.440 0.606 0.325
O 4b 0.568 0.721 0.151
O 4b 0.582 0.720 0.622
O 4b 0.216 0.110 0.446
O 4b 0.732 0.779 0.484
O 4b 0.748 0.782 0.956
O 4b 0.540 0.893 0.111
O 4b 0.603 0.107 0.656
O 4b 0.878 0.107 0.782
O 4b 0.398 0.779 0.816
O 4b 0.417 0.775 0.290
O 4b 0.270 0.112 0.001
K has 4 O at 2.68–2.77 Å; Na has 4 O at 2.24–2.43 Å; Ca has 6 O at 2.25–2.43 Å; Ta has 6 O at 1.85–2.23 Å; Tl has 2 or 4 O at 2.50–2.87 Å; Cu has 2 O at 1.79 Å.
Volume 15.91 Å³/atom. Energy 0.0 meV/atom.
By those neighbours, no two K share an anion; no two Na share an anion; the Ca polyhedra share edges with one another and form chains; the Ta polyhedra share edges with one another and form chains; no two Tl share an anion; no two Cu share an anion. All the bonds between cations and anions together form a three-dimensional network.

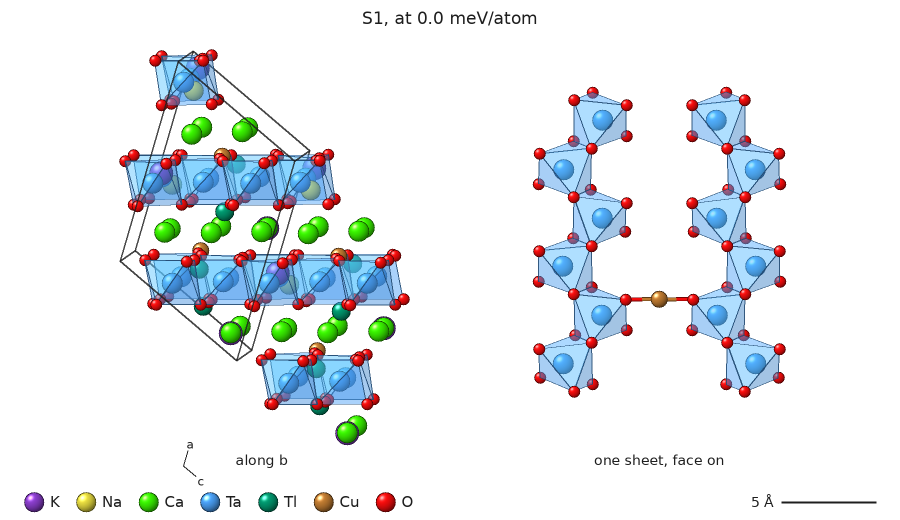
S1, at 0.0 meV/atom, seen along b (left) and as one sheet, face on (right), with its conventional cell outlined. Polyhedra are drawn round Ta, and the bonds of K, Na, Ca and Tl are left out.

S2, with 42 atoms in the cell that was calculated:
Cm; a 11.038, b 16.284, c 8.155, α 90.0, β 114.2, γ 90.0
K 2a 0.059 0.000 0.912
K 2a 0.496 0.000 0.127
Na 2a 0.283 0.000 0.352
Ca 4b 0.263 0.178 0.762
Ca 4b 0.594 0.181 0.430
Ca 4b 0.428 0.677 0.097
Ta 4b 0.263 0.815 0.260
Ta 4b 0.431 0.689 0.598
Ta 4b 0.595 0.814 0.932
Tl 2a 0.609 0.000 0.758
Tl 2a 0.988 0.000 0.407
Cu 2a 0.780 0.000 0.536
O 4b 0.563 0.607 0.656
O 4b 0.436 0.720 0.833
O 4b 0.422 0.720 0.361
O 4b 0.788 0.110 0.534
O 4b 0.272 0.779 0.499
O 4b 0.254 0.779 0.026
O 4b 0.459 0.891 0.870
O 4b 0.400 0.109 0.317
O 4b 0.128 0.106 0.202
O 4b 0.604 0.779 0.167
O 4b 0.585 0.776 0.693
O 4b 0.731 0.109 0.982
K has 4 O at 2.65–2.82 Å; Na has 4 O at 2.28–2.39 Å; Ca has 6 O at 2.27–2.43 Å; Ta has 6 O at 1.86–2.23 Å; Tl has 2 or 4 O at 2.51–2.83 Å; Cu has 2 O at 1.79 Å.
Volume 15.91 Å³/atom. Energy +0.9 meV/atom.
By those neighbours, no two K share an anion; no two Na share an anion; the Ca polyhedra share edges with one another and form chains; the Ta polyhedra share edges with one another and form chains; no two Tl share an anion; no two Cu share an anion. All the bonds between cations and anions together form a three-dimensional network.

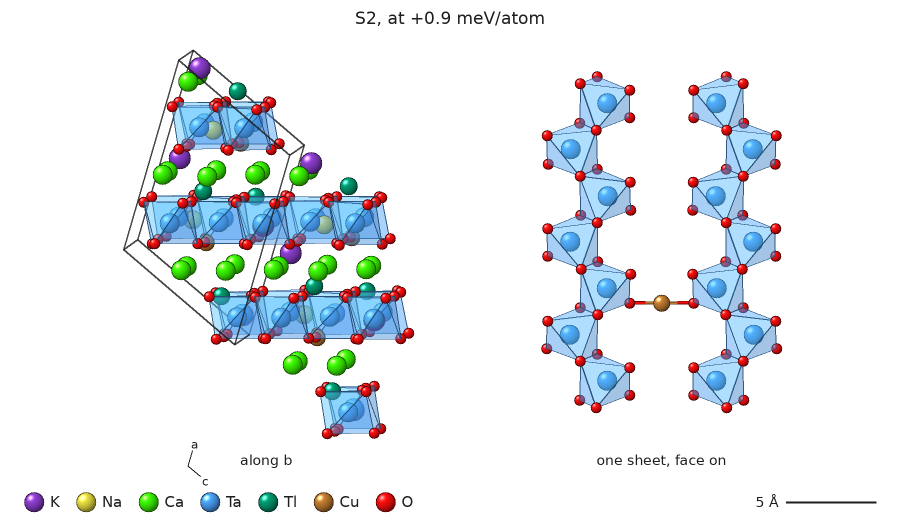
S2, at +0.9 meV/atom, seen along b (left) and as one sheet, face on (right), with its conventional cell outlined. Polyhedra are drawn round Ta, and the bonds of K, Na, Ca and Tl are left out.

S3, with 42 atoms in the cell that was calculated:
P1; a 8.152, b 8.548, c 10.703, α 74.7, β 70.2, γ 76.7
K 0.440 0.248 0.117
K 0.237 0.250 0.520
Na 0.828 0.249 0.666
Ca 0.480 0.888 0.708
Ca 0.015 0.603 0.261
Ca 0.133 0.896 0.378
Ca 0.691 0.606 0.923
Ca 0.808 0.892 0.043
Ca 0.356 0.612 0.589
Ta 0.515 0.621 0.255
Ta 0.310 0.873 0.050
Ta 0.186 0.625 0.924
Ta 0.977 0.877 0.713
Ta 0.852 0.622 0.589
Ta 0.640 0.878 0.377
Tl 0.993 0.251 0.049
Tl 0.731 0.248 0.364
Cu 0.335 0.249 0.837
O 0.362 0.029 0.880
O 0.094 0.804 0.050
O 0.547 0.809 0.067
O 0.207 0.035 0.154
O 0.953 0.464 0.481
O 0.275 0.693 0.234
O 0.731 0.689 0.252
O 0.141 0.463 0.084
O 0.027 0.036 0.553
O 0.761 0.807 0.717
O 0.218 0.804 0.735
O 0.872 0.027 0.826
O 0.614 0.466 0.145
O 0.948 0.686 0.906
O 0.403 0.693 0.920
O 0.794 0.471 0.751
O 0.689 0.034 0.215
O 0.422 0.810 0.381
O 0.880 0.809 0.394
O 0.538 0.037 0.489
O 0.296 0.469 0.808
O 0.612 0.696 0.566
O 0.070 0.692 0.583
O 0.465 0.465 0.419
K has 4 O at 2.67–2.79 Å; Na has 4 O at 2.23–2.43 Å; Ca has 6 O at 2.25–2.46 Å; Ta has 6 O at 1.85–2.25 Å; Tl has 2 or 4 O at 2.47–2.88 Å; Cu has 2 O at 1.79 Å.
Volume 15.93 Å³/atom. Energy +0.9 meV/atom.
By those neighbours, no two K share an anion; no two Na share an anion; the Ca polyhedra share edges with one another and form chains; the Ta polyhedra share edges with one another and form chains; no two Tl share an anion; no two Cu share an anion. All the bonds between cations and anions together form a three-dimensional network.

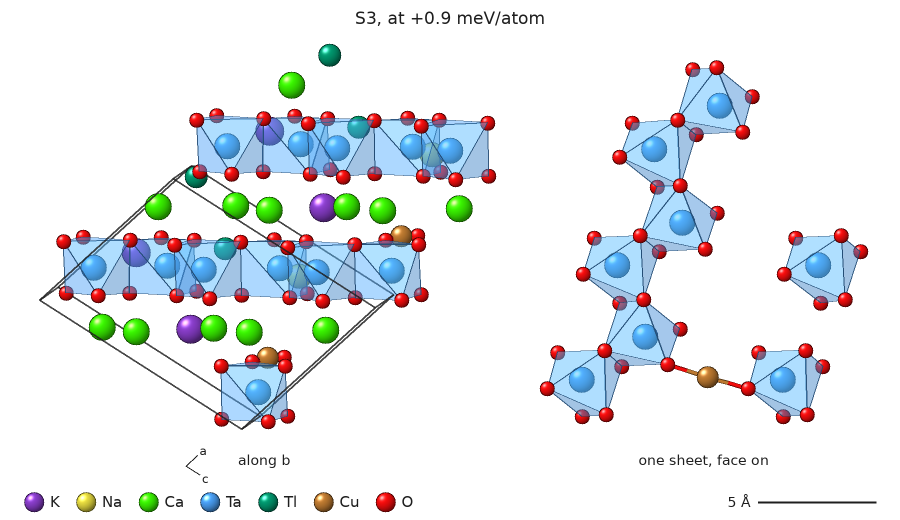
S3, at +0.9 meV/atom, seen along b (left) and as one sheet, face on (right), with its conventional cell outlined. Polyhedra are drawn round Ta, and the bonds of K, Na, Ca and Tl are left out.

S4, with 42 atoms in the cell that was calculated:
Cm; a 12.807, b 16.338, c 6.719, α 90.0, β 107.5, γ 90.0
K 2a 0.478 0.000 0.668
K 2a 0.825 0.000 0.075
Na 2a 0.628 0.000 0.304
Ca 4b 0.492 0.678 0.480
Ca 4b 0.327 0.824 0.150
Ca 4b 0.659 0.182 0.816
Ta 4b 0.491 0.688 0.987
Ta 4b 0.326 0.814 0.646
Ta 4b 0.659 0.186 0.317
Tl 2a 0.205 0.000 0.686
Tl 2a 0.137 0.000 0.191
Cu 2a 0.990 0.000 0.763
O 4b 0.644 0.111 0.515
O 4b 0.666 0.891 0.114
O 4b 0.481 0.777 0.739
O 4b 0.324 0.893 0.852
O 4b 0.671 0.280 0.560
O 4b 0.647 0.719 0.071
O 4b 0.337 0.722 0.899
O 4b 0.492 0.610 0.774
O 4b 0.333 0.891 0.450
O 4b 0.489 0.393 0.184
O 4b 0.314 0.721 0.406
O 4b 0.504 0.223 0.224
K has 4 or 6 O at 2.66–3.20 Å; Na has 4 O at 2.27–2.32 Å; Ca has 6 O at 2.27–2.45 Å; Ta has 6 O at 1.85–2.23 Å; Tl has 2 O at 2.37–2.57 Å; Cu has 2 O at 1.80 Å.
Volume 15.96 Å³/atom. Energy +1.2 meV/atom.
By those neighbours, no two K share an anion; no two Na share an anion; the Ca polyhedra share edges with one another and form chains; the Ta polyhedra share edges with one another and form chains; no two Tl share an anion; no two Cu share an anion. All the bonds between cations and anions together form a three-dimensional network.

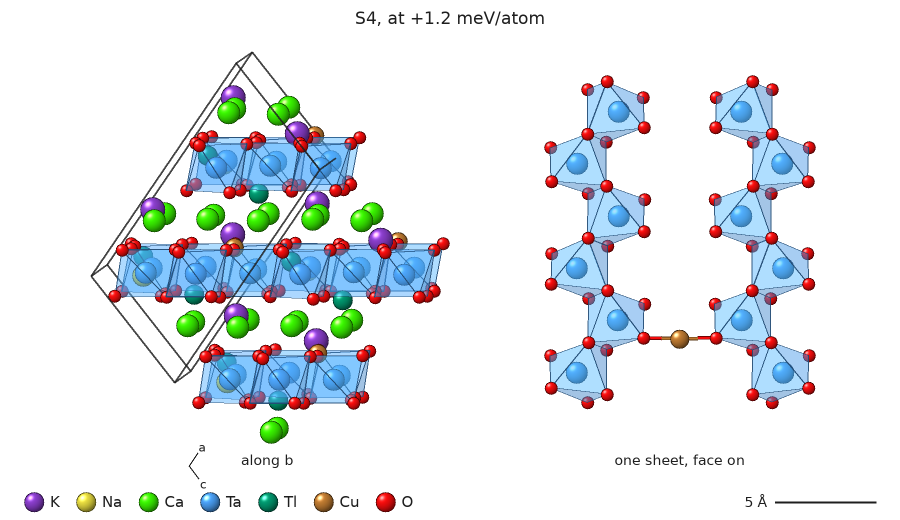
S4, at +1.2 meV/atom, seen along b (left) and as one sheet, face on (right), with its conventional cell outlined. Polyhedra are drawn round Ta, and the bonds of K, Na, Ca and Tl are left out.

S5, with 42 atoms in the cell that was calculated:
P1; a 8.157, b 8.543, c 10.700, α 74.7, β 70.2, γ 76.7
K 0.990 0.499 0.854
K 0.212 0.498 0.417
Na 0.428 0.498 0.639
Ca 0.587 0.143 0.345
Ca 0.472 0.854 0.225
Ca 0.915 0.144 0.679
Ca 0.796 0.854 0.561
Ca 0.261 0.137 0.009
Ca 0.138 0.860 0.889
Ta 0.759 0.126 0.013
Ta 0.634 0.871 0.888
Ta 0.090 0.121 0.351
Ta 0.965 0.876 0.225
Ta 0.419 0.128 0.680
Ta 0.296 0.870 0.557
Tl 0.777 0.500 0.345
Tl 0.509 0.499 0.968
Cu 0.115 0.498 0.138
O 0.329 0.059 0.366
O 0.851 0.939 0.885
O 0.987 0.285 0.455
O 0.576 0.716 0.051
O 0.810 0.281 0.852
O 0.396 0.712 0.448
O 0.543 0.055 0.018
O 0.727 0.938 0.207
O 0.660 0.059 0.698
O 0.183 0.941 0.222
O 0.310 0.282 0.791
O 0.919 0.713 0.385
O 0.140 0.278 0.181
O 0.735 0.716 0.779
O 0.873 0.054 0.350
O 0.056 0.944 0.533
O 0.998 0.054 0.036
O 0.512 0.939 0.553
O 0.652 0.280 0.125
O 0.238 0.716 0.719
O 0.469 0.286 0.518
O 0.072 0.718 0.109
O 0.203 0.058 0.682
O 0.393 0.942 0.868
K has 4 O at 2.64–2.82 Å; Na has 4 O at 2.27–2.40 Å; Ca has 6 O at 2.26–2.45 Å; Ta has 6 O at 1.86–2.24 Å; Tl has 2 or 4 O at 2.48–2.85 Å; Cu has 2 O at 1.79 Å.
Volume 15.91 Å³/atom. Energy +1.4 meV/atom.
By those neighbours, no two K share an anion; no two Na share an anion; the Ca polyhedra share edges with one another and form chains; the Ta polyhedra share edges with one another and form chains; no two Tl share an anion; no two Cu share an anion. All the bonds between cations and anions together form a three-dimensional network.

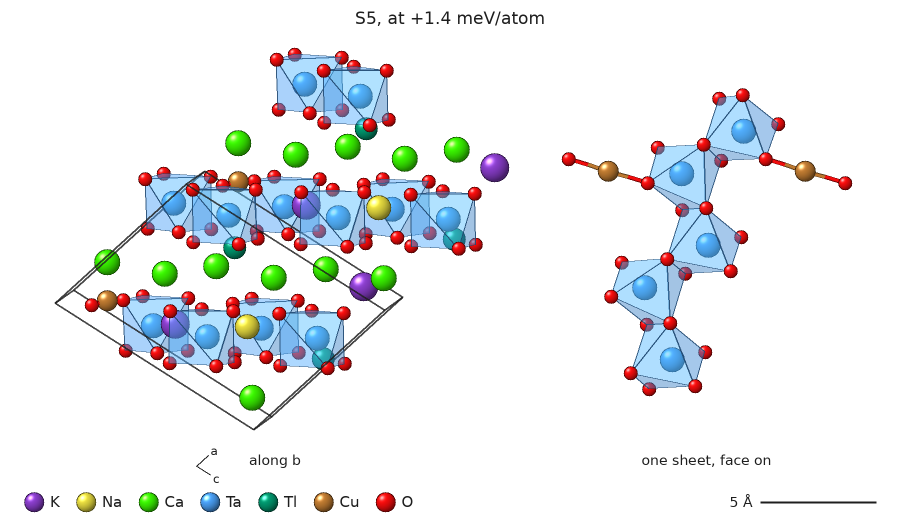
S5, at +1.4 meV/atom, seen along b (left) and as one sheet, face on (right), with its conventional cell outlined. Polyhedra are drawn round Ta, and the bonds of K, Na, Ca and Tl are left out.

S6, with 42 atoms in the cell that was calculated:
Cm; a 11.013, b 16.333, c 8.160, α 90.0, β 114.1, γ 90.0
K 2a 0.625 0.000 0.566
K 2a 0.133 0.000 0.816
Na 2a 0.343 0.000 0.608
Ca 4b 0.528 0.319 0.507
Ca 4b 0.694 0.820 0.844
Ca 4b 0.359 0.823 0.176
Ta 4b 0.360 0.814 0.675
Ta 4b 0.526 0.313 0.005
Ta 4b 0.691 0.811 0.340
Tl 2a 0.590 0.000 0.080
Tl 2a 0.011 0.000 0.177
Cu 2a 0.841 0.000 0.396
O 4b 0.536 0.276 0.245
O 4b 0.370 0.219 0.912
O 4b 0.889 0.890 0.950
O 4b 0.223 0.109 0.622
O 4b 0.495 0.892 0.718
O 4b 0.833 0.110 0.403
O 4b 0.349 0.777 0.437
O 4b 0.519 0.721 0.771
O 4b 0.701 0.780 0.578
O 4b 0.559 0.893 0.283
O 4b 0.162 0.891 0.068
O 4b 0.686 0.220 0.106
K has 4 O at 2.64–2.85 Å; Na has 4 O at 2.25–2.34 Å; Ca has 6 O at 2.27–2.43 Å; Ta has 6 O at 1.86–2.23 Å; Tl has 2 or 4 O at 2.52–2.82 Å; Cu has 2 O at 1.79 Å.
Volume 15.95 Å³/atom. Energy +2.0 meV/atom.
By those neighbours, no two K share an anion; no two Na share an anion; the Ca polyhedra share edges with one another and form chains; the Ta polyhedra share edges with one another and form chains; no two Tl share an anion; no two Cu share an anion. All the bonds between cations and anions together form a three-dimensional network.

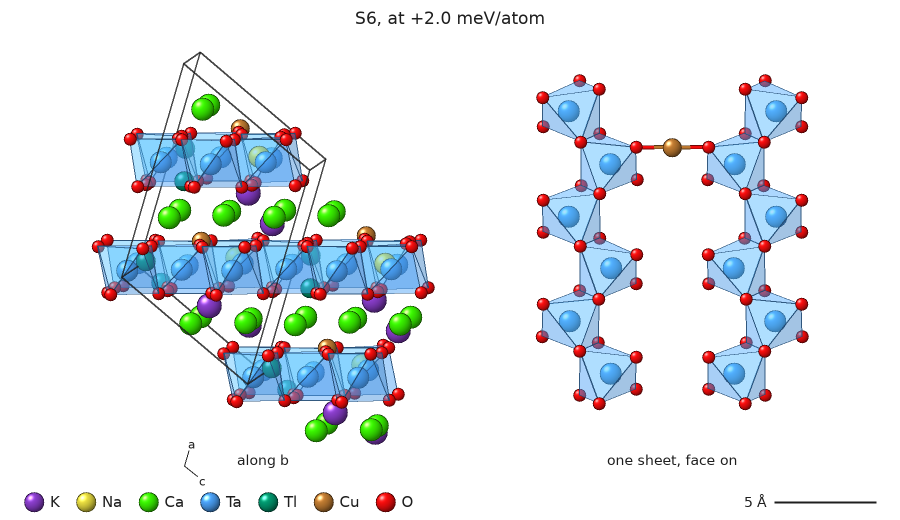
S6, at +2.0 meV/atom, seen along b (left) and as one sheet, face on (right), with its conventional cell outlined. Polyhedra are drawn round Ta, and the bonds of K, Na, Ca and Tl are left out.

S7, with 42 atoms in the cell that was calculated:
P1; a 8.154, b 8.544, c 10.686, α 74.7, β 70.3, γ 76.7
K 0.072 0.251 0.853
K 0.530 0.248 0.921
Na 0.856 0.251 0.633
Ca 0.471 0.897 0.717
Ca 0.013 0.608 0.272
Ca 0.133 0.891 0.391
Ca 0.684 0.610 0.935
Ca 0.804 0.889 0.056
Ca 0.351 0.605 0.601
Ta 0.510 0.623 0.265
Ta 0.306 0.876 0.052
Ta 0.183 0.625 0.928
Ta 0.970 0.879 0.725
Ta 0.846 0.622 0.602
Ta 0.636 0.876 0.389
Tl 0.774 0.249 0.303
Tl 0.319 0.249 0.390
Cu 0.155 0.250 0.144
O 0.354 0.034 0.893
O 0.089 0.808 0.058
O 0.544 0.809 0.075
O 0.201 0.030 0.170
O 0.952 0.471 0.490
O 0.273 0.694 0.245
O 0.728 0.691 0.263
O 0.129 0.471 0.098
O 0.026 0.031 0.562
O 0.754 0.809 0.729
O 0.211 0.808 0.746
O 0.864 0.038 0.834
O 0.616 0.466 0.155
O 0.941 0.690 0.914
O 0.398 0.693 0.929
O 0.791 0.461 0.764
O 0.690 0.033 0.226
O 0.420 0.806 0.394
O 0.875 0.810 0.411
O 0.529 0.036 0.497
O 0.284 0.467 0.822
O 0.606 0.694 0.580
O 0.062 0.691 0.601
O 0.458 0.464 0.427
K has 4 O at 2.69–2.90 Å; Na has 4 O at 2.20–2.42 Å; Ca has 6 O at 2.26–2.46 Å; Ta has 6 O at 1.85–2.21 Å; Tl has 2 or 4 O at 2.51–2.93 Å; Cu has 2 O at 1.80 Å.
Volume 15.90 Å³/atom. Energy +2.3 meV/atom.
By those neighbours, the K polyhedra share edges with one another and form chains; no two Na share an anion; the Ca polyhedra share edges with one another and form chains; the Ta polyhedra share edges with one another and form chains; the Tl polyhedra share edges with one another and form isolated groups; no two Cu share an anion. All the bonds between cations and anions together form a three-dimensional network.

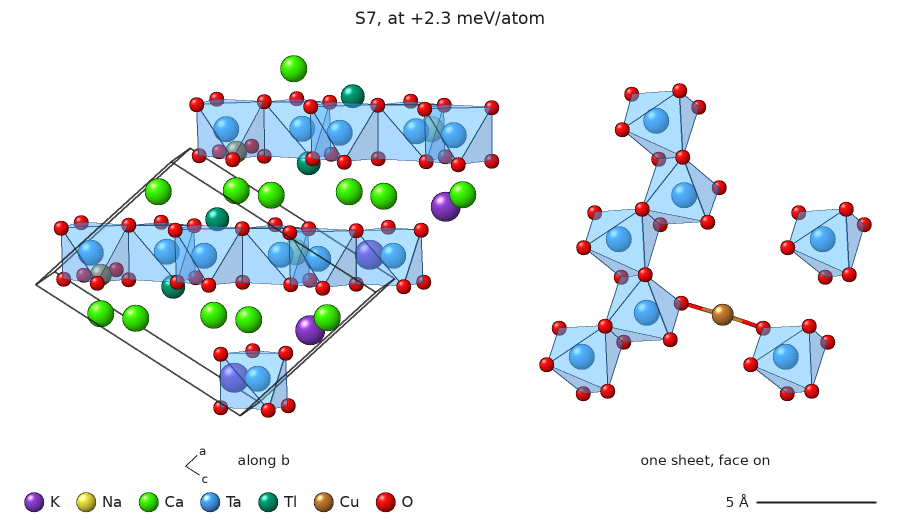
S7, at +2.3 meV/atom, seen along b (left) and as one sheet, face on (right), with its conventional cell outlined. Polyhedra are drawn round Ta, and the bonds of K, Na, Ca and Tl are left out.

S8, with 42 atoms in the cell that was calculated:
Cm; a 11.042, b 16.289, c 8.154, α 90.0, β 114.3, γ 90.0
K 2a 0.064 0.000 0.905
K 2a 0.000 0.000 0.383
Na 2a 0.286 0.000 0.341
Ca 4b 0.260 0.178 0.761
Ca 4b 0.589 0.179 0.427
Ca 4b 0.423 0.681 0.093
Ta 4b 0.256 0.814 0.261
Ta 4b 0.429 0.688 0.596
Ta 4b 0.592 0.813 0.930
Tl 2a 0.614 0.000 0.752
Tl 2a 0.528 0.000 0.119
Cu 2a 0.776 0.000 0.534
O 4b 0.561 0.609 0.655
O 4b 0.433 0.722 0.831
O 4b 0.417 0.720 0.358
O 4b 0.786 0.110 0.535
O 4b 0.266 0.779 0.497
O 4b 0.247 0.779 0.024
O 4b 0.456 0.893 0.873
O 4b 0.394 0.110 0.318
O 4b 0.121 0.106 0.205
O 4b 0.598 0.779 0.164
O 4b 0.582 0.779 0.691
O 4b 0.729 0.108 0.986
K has 4 O at 2.69–2.91 Å; Na has 4 O at 2.20–2.42 Å; Ca has 6 O at 2.27–2.44 Å; Ta has 6 O at 1.86–2.23 Å; Tl has 2 or 4 O at 2.52–2.91 Å; Cu has 2 O at 1.80 Å.
Volume 15.91 Å³/atom. Energy +2.3 meV/atom.
By those neighbours, the K polyhedra share edges with one another and form chains; no two Na share an anion; the Ca polyhedra share edges with one another and form chains; the Ta polyhedra share edges with one another and form chains; the Tl polyhedra share edges with one another and form isolated groups; no two Cu share an anion. All the bonds between cations and anions together form a three-dimensional network.

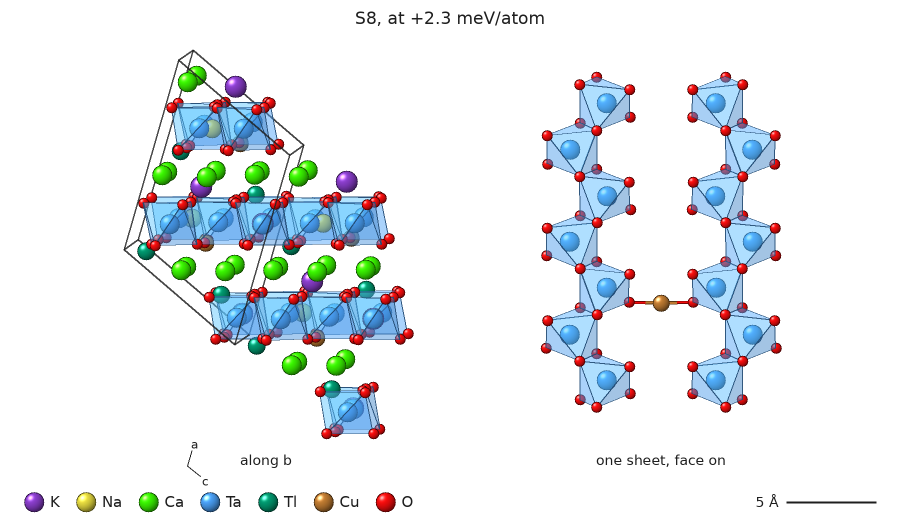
S8, at +2.3 meV/atom, seen along b (left) and as one sheet, face on (right), with its conventional cell outlined. Polyhedra are drawn round Ta, and the bonds of K, Na, Ca and Tl are left out.

S9, with 42 atoms in the cell that was calculated:
P1; a 6.715, b 10.365, c 10.368, α 103.6, β 100.8, γ 100.9
K 0.709 0.831 0.830
K 0.777 0.477 0.476
Na 0.296 0.620 0.620
Ca 0.490 0.814 0.171
Ca 0.159 0.505 0.154
Ca 0.824 0.481 0.842
Ca 0.489 0.171 0.814
Ca 0.159 0.154 0.505
Ca 0.824 0.842 0.481
Ta 0.986 0.805 0.182
Ta 0.658 0.512 0.140
Ta 0.322 0.474 0.846
Ta 0.985 0.182 0.805
Ta 0.659 0.140 0.512
Ta 0.322 0.846 0.474
Tl 0.500 0.208 0.208
Tl 0.941 0.142 0.142
Cu 0.200 0.981 0.980
O 0.528 0.551 0.768
O 0.111 0.762 0.542
O 0.747 0.704 0.260
O 0.858 0.432 0.217
O 0.568 0.391 0.952
O 0.077 0.930 0.367
O 0.899 0.617 0.061
O 0.788 0.891 0.105
O 0.859 0.217 0.432
O 0.458 0.440 0.228
O 0.077 0.367 0.930
O 0.190 0.092 0.872
O 0.899 0.061 0.616
O 0.409 0.592 0.036
O 0.234 0.282 0.729
O 0.112 0.543 0.762
O 0.191 0.873 0.092
O 0.787 0.106 0.891
O 0.409 0.036 0.592
O 0.528 0.768 0.551
O 0.234 0.730 0.282
O 0.747 0.260 0.704
O 0.568 0.953 0.391
O 0.459 0.228 0.440
K has 4 or 6 O at 2.70–3.20 Å; Na has 4 O at 2.28–2.31 Å; Ca has 6 O at 2.27–2.45 Å; Ta has 6 O at 1.86–2.24 Å; Tl has 2 O at 2.44–2.52 Å; Cu has 2 O at 1.79 Å.
Volume 15.90 Å³/atom. Energy +2.3 meV/atom.
By those neighbours, no two K share an anion; no two Na share an anion; the Ca polyhedra share edges with one another and form chains; the Ta polyhedra share edges with one another and form chains; no two Tl share an anion; no two Cu share an anion. All the bonds between cations and anions together form a three-dimensional network.

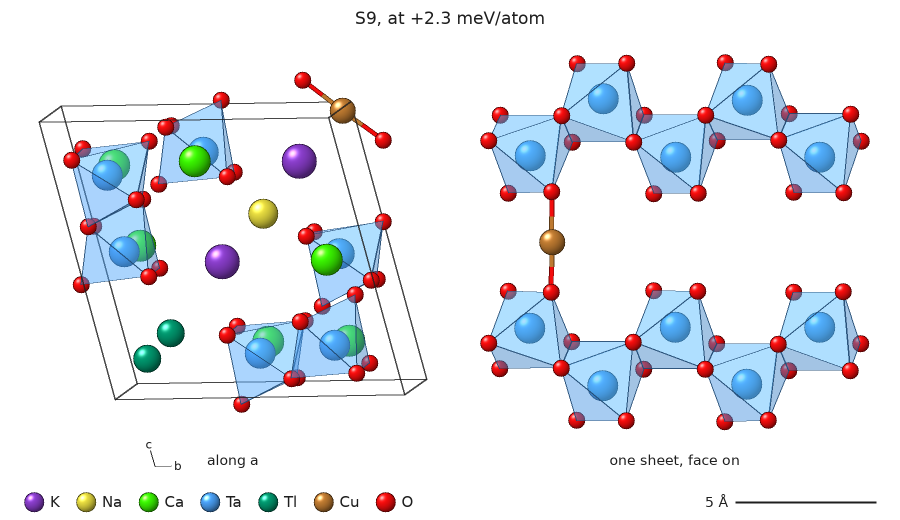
S9, at +2.3 meV/atom, seen along a (left) and as one sheet, face on (right), with its conventional cell outlined. Polyhedra are drawn round Ta, and the bonds of K, Na, Ca and Tl are left out.

S10, with 42 atoms in the cell that was calculated:
Cm; a 11.045, b 16.270, c 8.140, α 90.0, β 114.1, γ 90.0
K 2a 0.560 0.000 0.007
K 2a 0.158 0.000 0.797
Na 2a 0.739 0.000 0.425
Ca 4b 0.544 0.320 0.501
Ca 4b 0.712 0.820 0.835
Ca 4b 0.382 0.824 0.173
Ta 4b 0.376 0.816 0.671
Ta 4b 0.549 0.312 0.003
Ta 4b 0.715 0.813 0.339
Tl 2a 0.442 0.000 0.509
Tl 2a 0.129 0.000 0.265
Cu 2a 0.897 0.000 0.931
O 4b 0.552 0.279 0.237
O 4b 0.388 0.220 0.908
O 4b 0.406 0.390 0.936
O 4b 0.241 0.107 0.613
O 4b 0.517 0.894 0.736
O 4b 0.852 0.111 0.405
O 4b 0.372 0.783 0.436
O 4b 0.539 0.722 0.768
O 4b 0.721 0.777 0.574
O 4b 0.581 0.893 0.276
O 4b 0.181 0.893 0.065
O 4b 0.705 0.223 0.100
K has 4 O at 2.69–2.73 Å; Na has 4 O at 2.24–2.42 Å; Ca has 6 O at 2.25–2.43 Å; Ta has 6 O at 1.85–2.25 Å; Tl has 2 or 4 O at 2.42–3.12 Å (uncounted ones from 3.20); Cu has 2 O at 1.79 Å.
Volume 15.90 Å³/atom. Energy +2.3 meV/atom.
By those neighbours, no two K share an anion; no two Na share an anion; the Ca polyhedra share edges with one another and form chains; the Ta polyhedra share edges with one another and form chains; no two Tl share an anion; no two Cu share an anion. All the bonds between cations and anions together form a three-dimensional network.

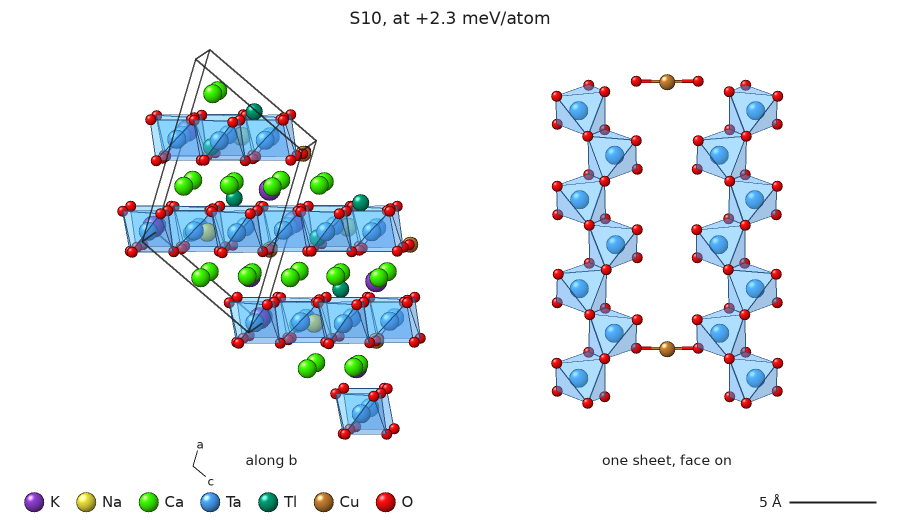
S10, at +2.3 meV/atom, seen along b (left) and as one sheet, face on (right), with its conventional cell outlined. Polyhedra are drawn round Ta, and the bonds of K, Na, Ca and Tl are left out.

S11, with 42 atoms in the cell that was calculated:
P1; a 8.120, b 8.493, c 10.732, α 74.0, β 70.1, γ 77.0
K 0.956 0.251 0.060
K 0.427 0.248 0.130
Na 0.214 0.256 0.510
Ca 0.482 0.892 0.703
Ca 0.017 0.600 0.261
Ca 0.140 0.898 0.374
Ca 0.689 0.615 0.920
Ca 0.809 0.887 0.040
Ca 0.358 0.605 0.588
Ta 0.516 0.615 0.253
Ta 0.309 0.875 0.048
Ta 0.185 0.622 0.926
Ta 0.989 0.883 0.707
Ta 0.859 0.625 0.587
Ta 0.642 0.877 0.372
Tl 0.723 0.247 0.388
Tl 0.726 0.252 0.689
Cu 0.337 0.248 0.835
O 0.368 0.027 0.876
O 0.093 0.806 0.049
O 0.549 0.807 0.066
O 0.211 0.034 0.151
O 0.049 0.042 0.546
O 0.277 0.689 0.232
O 0.732 0.683 0.254
O 0.138 0.463 0.086
O 0.528 0.036 0.481
O 0.768 0.815 0.710
O 0.223 0.805 0.731
O 0.881 0.035 0.822
O 0.623 0.463 0.141
O 0.948 0.690 0.903
O 0.403 0.691 0.919
O 0.798 0.471 0.754
O 0.700 0.031 0.208
O 0.427 0.804 0.377
O 0.883 0.811 0.395
O 0.450 0.456 0.418
O 0.287 0.468 0.809
O 0.617 0.691 0.565
O 0.074 0.699 0.582
O 0.971 0.465 0.483
K has 4 O at 2.70–2.89 Å; Na has 4 O at 2.37–2.77 Å; Ca has 6 O at 2.26–2.48 Å; Ta has 6 O at 1.85–2.25 Å; Tl has 2 O at 2.39–2.49 Å; Cu has 2 O at 1.79 Å.
Volume 15.76 Å³/atom. Energy +2.4 meV/atom.
By those neighbours, the K polyhedra share edges with one another and form chains; no two Na share an anion; the Ca polyhedra share edges with one another and form chains; the Ta polyhedra share edges with one another and form chains; no two Tl share an anion; no two Cu share an anion. All the bonds between cations and anions together form a three-dimensional network.

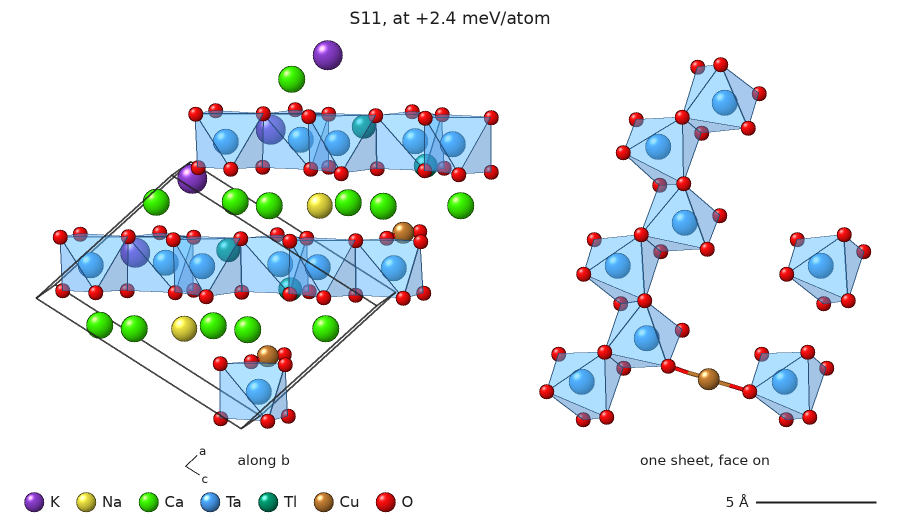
S11, at +2.4 meV/atom, seen along b (left) and as one sheet, face on (right), with its conventional cell outlined. Polyhedra are drawn round Ta, and the bonds of K, Na, Ca and Tl are left out.

S12, with 42 atoms in the cell that was calculated:
Cm; a 11.038, b 16.118, c 8.117, α 90.0, β 113.8, γ 90.0
K 2a 0.882 0.000 0.693
K 2a 0.948 0.000 0.228
Na 2a 0.502 0.000 0.519
Ca 4b 0.530 0.319 0.517
Ca 4b 0.693 0.824 0.850
Ca 4b 0.363 0.823 0.183
Ta 4b 0.362 0.816 0.676
Ta 4b 0.523 0.310 0.014
Ta 4b 0.698 0.817 0.354
Tl 2a 0.319 0.000 0.835
Tl 2a 0.621 0.000 0.131
Cu 2a 0.172 0.000 0.074
O 4b 0.534 0.277 0.252
O 4b 0.371 0.218 0.918
O 4b 0.392 0.390 0.955
O 4b 0.221 0.108 0.621
O 4b 0.495 0.895 0.721
O 4b 0.836 0.106 0.411
O 4b 0.351 0.778 0.442
O 4b 0.519 0.723 0.778
O 4b 0.706 0.780 0.588
O 4b 0.559 0.897 0.306
O 4b 0.165 0.889 0.077
O 4b 0.685 0.218 0.115
K has 4 O at 2.71–2.85 Å; Na has 4 O at 2.39–2.65 Å; Ca has 6 O at 2.26–2.49 Å; Ta has 6 O at 1.85–2.25 Å; Tl has 2 O at 2.38–2.46 Å; Cu has 2 O at 1.79 Å.
Volume 15.72 Å³/atom. Energy +2.5 meV/atom.
By those neighbours, the K polyhedra share edges with one another and form chains; no two Na share an anion; the Ca polyhedra share edges with one another and form chains; the Ta polyhedra share edges with one another and form chains; no two Tl share an anion; no two Cu share an anion. All the bonds between cations and anions together form a three-dimensional network.

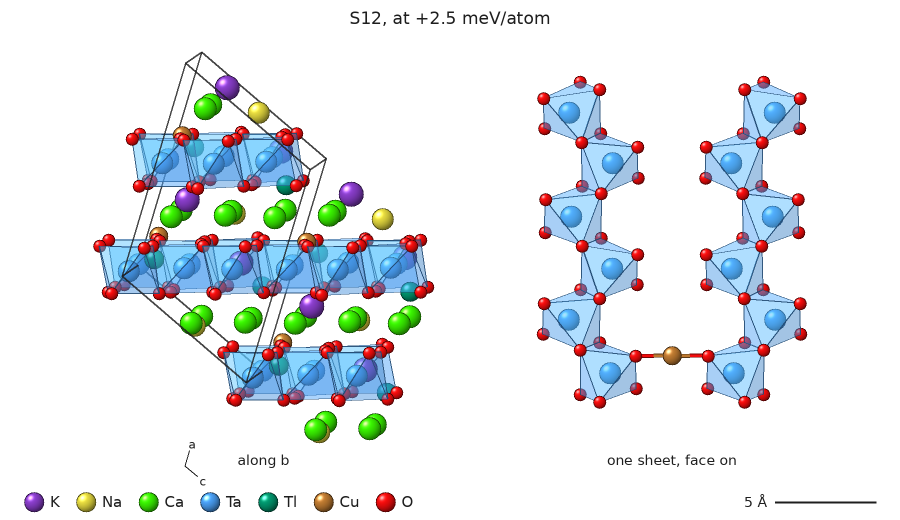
S12, at +2.5 meV/atom, seen along b (left) and as one sheet, face on (right), with its conventional cell outlined. Polyhedra are drawn round Ta, and the bonds of K, Na, Ca and Tl are left out.

S13, with 42 atoms in the cell that was calculated:
P1; a 8.162, b 8.563, c 10.697, α 74.6, β 70.0, γ 76.7
K 0.734 0.499 0.351
K 0.993 0.497 0.849
Na 0.408 0.498 0.634
Ca 0.585 0.139 0.345
Ca 0.467 0.857 0.224
Ca 0.919 0.143 0.678
Ca 0.798 0.850 0.562
Ca 0.262 0.136 0.008
Ca 0.141 0.859 0.888
Ta 0.761 0.126 0.013
Ta 0.638 0.870 0.889
Ta 0.088 0.119 0.350
Ta 0.963 0.874 0.224
Ta 0.426 0.125 0.679
Ta 0.300 0.870 0.556
Tl 0.512 0.499 0.969
Tl 0.187 0.497 0.389
Cu 0.121 0.497 0.137
O 0.328 0.058 0.365
O 0.854 0.939 0.885
O 0.986 0.282 0.454
O 0.582 0.715 0.054
O 0.812 0.279 0.851
O 0.415 0.715 0.446
O 0.544 0.056 0.018
O 0.727 0.935 0.206
O 0.666 0.054 0.700
O 0.181 0.940 0.221
O 0.312 0.279 0.789
O 0.919 0.711 0.385
O 0.140 0.277 0.180
O 0.737 0.713 0.781
O 0.872 0.052 0.350
O 0.059 0.941 0.532
O 0.999 0.052 0.035
O 0.515 0.940 0.552
O 0.659 0.279 0.125
O 0.237 0.717 0.717
O 0.491 0.282 0.517
O 0.072 0.716 0.109
O 0.209 0.057 0.679
O 0.396 0.940 0.869
K has 4 O at 2.62–2.86 Å; Na has 4 O at 2.24–2.34 Å; Ca has 6 O at 2.26–2.45 Å; Ta has 6 O at 1.86–2.25 Å; Tl has 2 or 4 O at 2.50–2.86 Å; Cu has 2 O at 1.80 Å.
Volume 15.94 Å³/atom. Energy +2.6 meV/atom.
By those neighbours, no two K share an anion; no two Na share an anion; the Ca polyhedra share edges with one another and form chains; the Ta polyhedra share edges with one another and form chains; no two Tl share an anion; no two Cu share an anion. All the bonds between cations and anions together form a three-dimensional network.

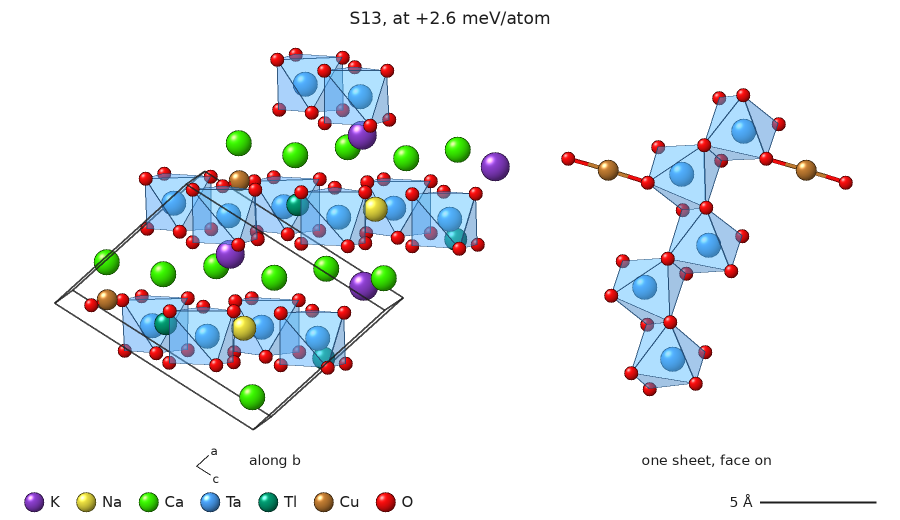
S13, at +2.6 meV/atom, seen along b (left) and as one sheet, face on (right), with its conventional cell outlined. Polyhedra are drawn round Ta, and the bonds of K, Na, Ca and Tl are left out.

S14, with 42 atoms in the cell that was calculated:
P1; a 8.140, b 8.532, c 10.719, α 74.7, β 70.2, γ 76.7
K 0.747 0.247 0.470
K 0.554 0.247 0.877
Na 0.495 0.247 0.302
Ca 0.455 0.897 0.716
Ca 0.007 0.610 0.270
Ca 0.126 0.886 0.390
Ca 0.674 0.606 0.936
Ca 0.794 0.889 0.056
Ca 0.337 0.601 0.600
Ta 0.505 0.617 0.265
Ta 0.299 0.874 0.054
Ta 0.173 0.627 0.927
Ta 0.955 0.877 0.725
Ta 0.830 0.618 0.602
Ta 0.626 0.876 0.389
Tl 0.052 0.249 0.913
Tl 0.119 0.249 0.601
Cu 0.157 0.251 0.142
O 0.340 0.036 0.894
O 0.081 0.807 0.059
O 0.537 0.810 0.071
O 0.194 0.030 0.172
O 0.935 0.461 0.488
O 0.264 0.695 0.244
O 0.722 0.685 0.261
O 0.124 0.471 0.097
O 0.008 0.034 0.559
O 0.740 0.809 0.727
O 0.199 0.806 0.743
O 0.856 0.030 0.835
O 0.596 0.467 0.152
O 0.932 0.689 0.912
O 0.388 0.696 0.925
O 0.783 0.464 0.764
O 0.671 0.027 0.226
O 0.410 0.801 0.396
O 0.865 0.805 0.411
O 0.528 0.035 0.496
O 0.272 0.465 0.823
O 0.593 0.688 0.583
O 0.049 0.688 0.598
O 0.456 0.458 0.425
K has 4 O at 2.69–2.73 Å; Na has 4 O at 2.24–2.41 Å; Ca has 6 O at 2.25–2.46 Å; Ta has 6 O at 1.85–2.26 Å; Tl has 2 or 3 O at 2.41–3.11 Å (uncounted ones from 3.13); Cu has 2 O at 1.79 Å.
Volume 15.89 Å³/atom. Energy +2.8 meV/atom.
By those neighbours, no two K share an anion; no two Na share an anion; the Ca polyhedra share edges with one another and form chains; the Ta polyhedra share edges with one another and form chains; no two Tl share an anion; no two Cu share an anion. All the bonds between cations and anions together form a three-dimensional network.

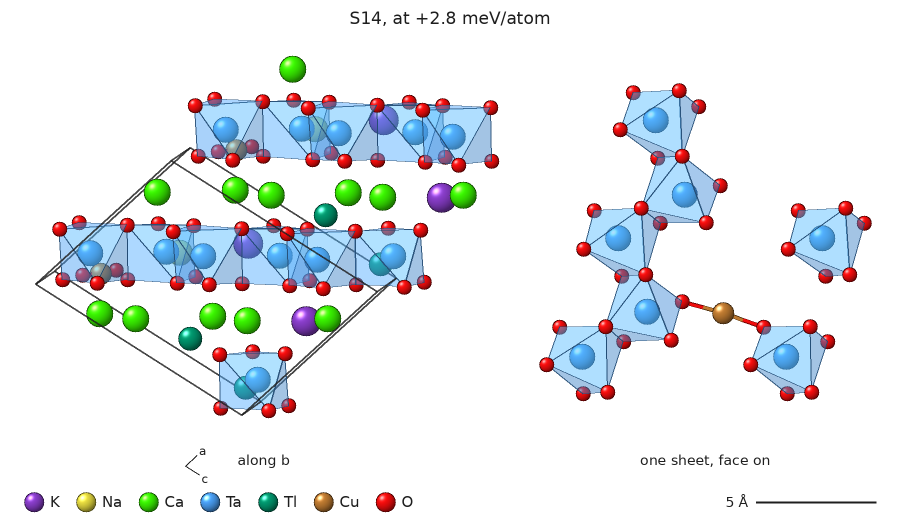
S14, at +2.8 meV/atom, seen along b (left) and as one sheet, face on (right), with its conventional cell outlined. Polyhedra are drawn round Ta, and the bonds of K, Na, Ca and Tl are left out.

S15, with 42 atoms in the cell that was calculated:
Cm; a 11.025, b 16.304, c 8.151, α 90.0, β 114.0, γ 90.0
K 2a 0.540 0.000 0.507
K 2a 0.118 0.000 0.781
Na 2a 0.735 0.000 0.291
Ca 4b 0.548 0.318 0.507
Ca 4b 0.715 0.820 0.844
Ca 4b 0.384 0.824 0.174
Ta 4b 0.379 0.815 0.676
Ta 4b 0.552 0.312 0.010
Ta 4b 0.718 0.813 0.345
Tl 2a 0.446 0.000 0.894
Tl 2a 0.148 0.000 0.277
Cu 2a 0.901 0.000 0.954
O 4b 0.556 0.279 0.244
O 4b 0.392 0.222 0.913
O 4b 0.409 0.390 0.950
O 4b 0.244 0.108 0.631
O 4b 0.520 0.893 0.741
O 4b 0.856 0.112 0.402
O 4b 0.374 0.784 0.440
O 4b 0.542 0.721 0.774
O 4b 0.725 0.779 0.580
O 4b 0.584 0.893 0.286
O 4b 0.184 0.893 0.070
O 4b 0.708 0.224 0.106
K has 4 O at 2.66–2.82 Å; Na has 4 O at 2.23–2.41 Å; Ca has 6 O at 2.24–2.44 Å; Ta has 6 O at 1.85–2.25 Å; Tl has 2 O at 2.47–2.56 Å; Cu has 2 O at 1.79 Å.
Volume 15.93 Å³/atom. Energy +2.9 meV/atom.
By those neighbours, no two K share an anion; no two Na share an anion; the Ca polyhedra share edges with one another and form chains; the Ta polyhedra share edges with one another and form chains; no two Tl share an anion; no two Cu share an anion. All the bonds between cations and anions together form a three-dimensional network.

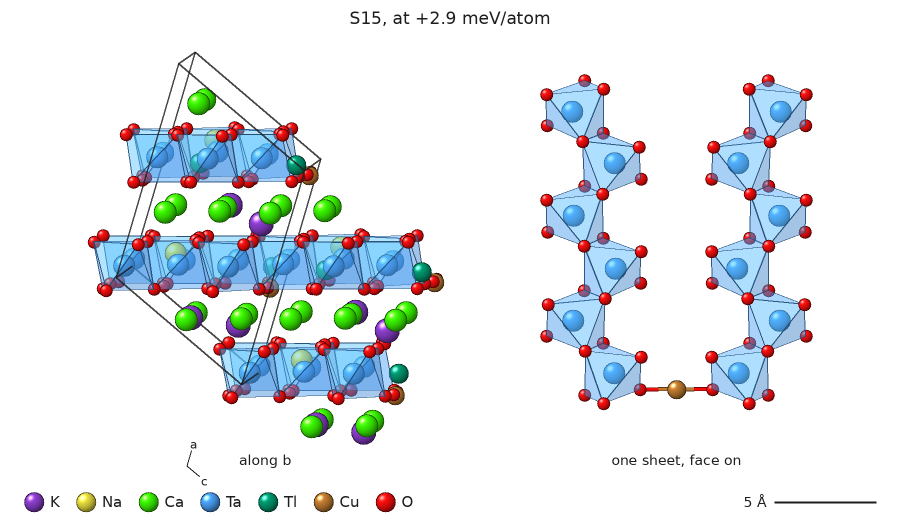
S15, at +2.9 meV/atom, seen along b (left) and as one sheet, face on (right), with its conventional cell outlined. Polyhedra are drawn round Ta, and the bonds of K, Na, Ca and Tl are left out.

S16, with 42 atoms in the cell that was calculated:
Cm; a 11.046, b 16.224, c 8.125, α 90.0, β 113.9, γ 90.0
K 2a 0.514 0.000 0.857
K 2a 0.923 0.000 0.051
Na 2a 0.958 0.000 0.531
Ca 4b 0.742 0.178 0.222
Ca 4b 0.411 0.180 0.552
Ca 4b 0.579 0.679 0.886
Ta 4b 0.746 0.816 0.721
Ta 4b 0.572 0.687 0.387
Ta 4b 0.412 0.813 0.051
Tl 2a 0.671 0.000 0.498
Tl 2a 0.366 0.000 0.207
Cu 2a 0.219 0.000 0.450
O 4b 0.441 0.606 0.331
O 4b 0.568 0.719 0.150
O 4b 0.584 0.722 0.623
O 4b 0.217 0.110 0.452
O 4b 0.734 0.779 0.483
O 4b 0.753 0.782 0.956
O 4b 0.546 0.890 0.110
O 4b 0.606 0.106 0.662
O 4b 0.882 0.107 0.773
O 4b 0.402 0.778 0.815
O 4b 0.419 0.777 0.290
O 4b 0.273 0.110 0.997
K has 4 O at 2.63–2.80 Å; Na has 2 O at 2.32 Å; Ca has 6 O at 2.27–2.44 Å; Ta has 6 O at 1.85–2.24 Å; Tl has 2 O at 2.39–2.45 Å; Cu has 2 O at 1.79 Å.
Volume 15.85 Å³/atom. Energy +3.3 meV/atom.
By those neighbours, no two K share an anion; no two Na share an anion; the Ca polyhedra share edges with one another and form chains; the Ta polyhedra share edges with one another and form chains; no two Tl share an anion; no two Cu share an anion. All the bonds between cations and anions together form a three-dimensional network.

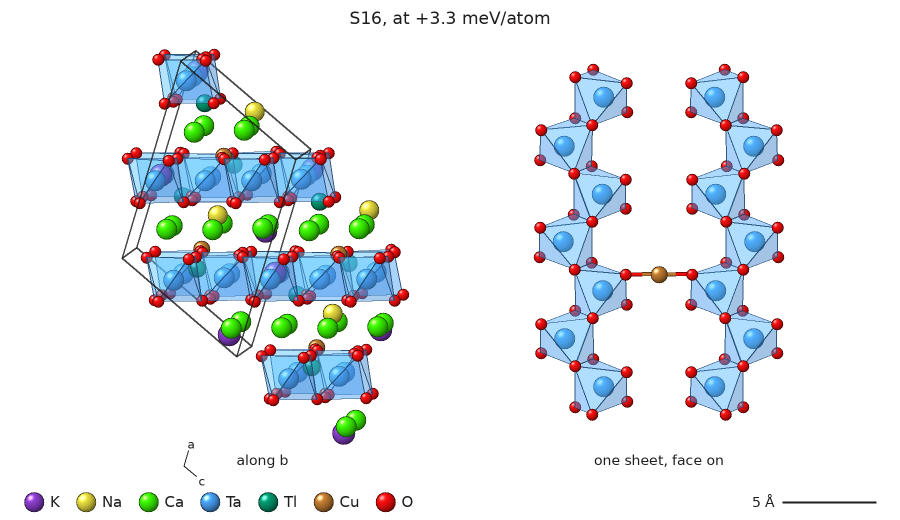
S16, at +3.3 meV/atom, seen along b (left) and as one sheet, face on (right), with its conventional cell outlined. Polyhedra are drawn round Ta, and the bonds of K, Na, Ca and Tl are left out.

S17, with 42 atoms in the cell that was calculated:
P1; a 8.126, b 9.670, c 9.954, α 111.5, β 103.6, γ 102.8
K 0.211 0.178 0.180
K 0.405 0.588 0.588
Na 0.885 0.621 0.629
Ca 0.240 0.570 0.927
Ca 0.240 0.922 0.563
Ca 0.575 0.234 0.591
Ca 0.576 0.583 0.229
Ca 0.906 0.901 0.261
Ca 0.906 0.255 0.895
Ta 0.741 0.923 0.550
Ta 0.406 0.895 0.269
Ta 0.076 0.594 0.226
Ta 0.741 0.555 0.929
Ta 0.404 0.263 0.888
Ta 0.074 0.233 0.599
Tl 0.562 0.034 0.032
Tl 0.853 0.341 0.335
Cu 0.805 0.886 0.886
O 0.350 0.838 0.056
O 0.170 0.849 0.292
O 0.644 0.863 0.310
O 0.466 0.110 0.330
O 0.352 0.044 0.823
O 0.504 0.952 0.515
O 0.977 0.972 0.528
O 0.129 0.650 0.435
O 0.685 0.507 0.720
O 0.504 0.517 0.956
O 0.977 0.530 0.974
O 0.806 0.780 0.000
O 0.686 0.707 0.496
O 0.838 0.621 0.178
O 0.310 0.636 0.199
O 0.461 0.315 0.096
O 0.018 0.174 0.385
O 0.837 0.181 0.623
O 0.310 0.205 0.639
O 0.124 0.450 0.661
O 0.014 0.373 0.161
O 0.168 0.290 0.845
O 0.644 0.308 0.862
O 0.807 0.987 0.767
K has 4 O at 2.62–2.85 Å; Na has 2 O at 2.31–2.34 Å; Ca has 6 O at 2.26–2.45 Å; Ta has 6 O at 1.85–2.24 Å; Tl has 2 O at 2.39–2.47 Å; Cu has 2 O at 1.79 Å.
Volume 15.84 Å³/atom. Energy +3.3 meV/atom.
By those neighbours, no two K share an anion; no two Na share an anion; the Ca polyhedra share edges with one another and form chains; the Ta polyhedra share edges with one another and form chains; no two Tl share an anion; no two Cu share an anion. All the bonds between cations and anions together form a three-dimensional network.

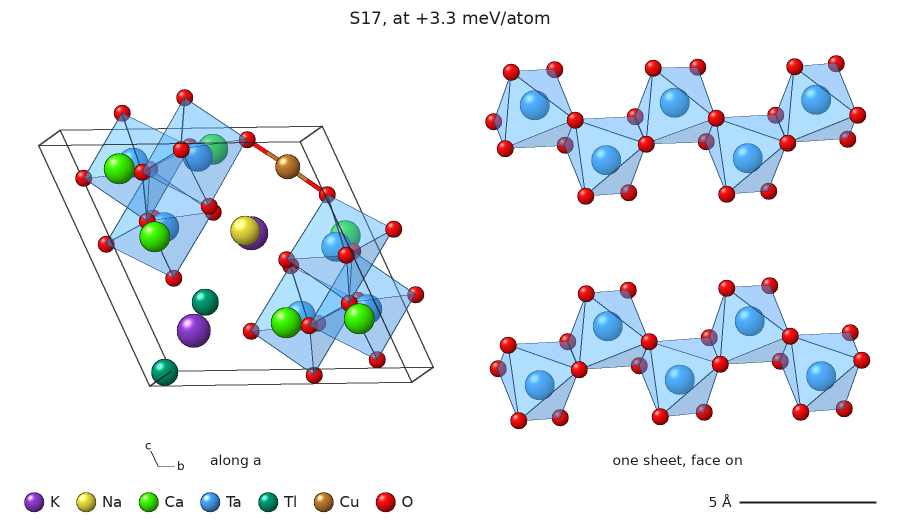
S17, at +3.3 meV/atom, seen along a (left) and as one sheet, face on (right), with its conventional cell outlined. Polyhedra are drawn round Ta, and the bonds of K, Na, Ca and Tl are left out.

S18, with 42 atoms in the cell that was calculated:
P1; a 8.131, b 8.561, c 10.735, α 71.5, β 70.1, γ 78.2
K 0.055 0.495 0.719
K 0.835 0.497 0.134
Na 0.274 0.510 0.177
Ca 0.577 0.134 0.351
Ca 0.444 0.848 0.247
Ca 0.907 0.133 0.685
Ca 0.775 0.855 0.580
Ca 0.251 0.145 0.012
Ca 0.115 0.852 0.911
Ta 0.747 0.122 0.021
Ta 0.609 0.861 0.913
Ta 0.083 0.124 0.347
Ta 0.949 0.869 0.237
Ta 0.412 0.120 0.686
Ta 0.271 0.865 0.578
Tl 0.535 0.484 0.894
Tl 0.546 0.493 0.585
Cu 0.936 0.495 0.438
O 0.316 0.053 0.373
O 0.830 0.930 0.908
O 0.986 0.277 0.458
O 0.538 0.703 0.083
O 0.805 0.279 0.848
O 0.362 0.707 0.475
O 0.528 0.050 0.027
O 0.711 0.930 0.219
O 0.649 0.047 0.713
O 0.167 0.944 0.231
O 0.318 0.279 0.784
O 0.894 0.716 0.416
O 0.138 0.288 0.181
O 0.717 0.706 0.808
O 0.862 0.054 0.355
O 0.037 0.939 0.551
O 0.986 0.055 0.043
O 0.494 0.934 0.568
O 0.649 0.276 0.123
O 0.212 0.712 0.748
O 0.484 0.276 0.514
O 0.047 0.710 0.140
O 0.191 0.055 0.693
O 0.375 0.934 0.886
K has 4 O at 2.60–2.99 Å; Na has 3 O at 2.30–2.70 Å; Ca has 6 O at 2.26–2.45 Å; Ta has 6 O at 1.85–2.24 Å; Tl has 3 O at 2.39–2.86 Å; Cu has 2 O at 1.79–1.80 Å.
Volume 15.78 Å³/atom. Energy +3.4 meV/atom.
By those neighbours, no two K share an anion; no two Na share an anion; the Ca polyhedra share edges with one another and form chains; the Ta polyhedra share edges with one another and form chains; no two Tl share an anion; no two Cu share an anion. All the bonds between cations and anions together form a three-dimensional network.

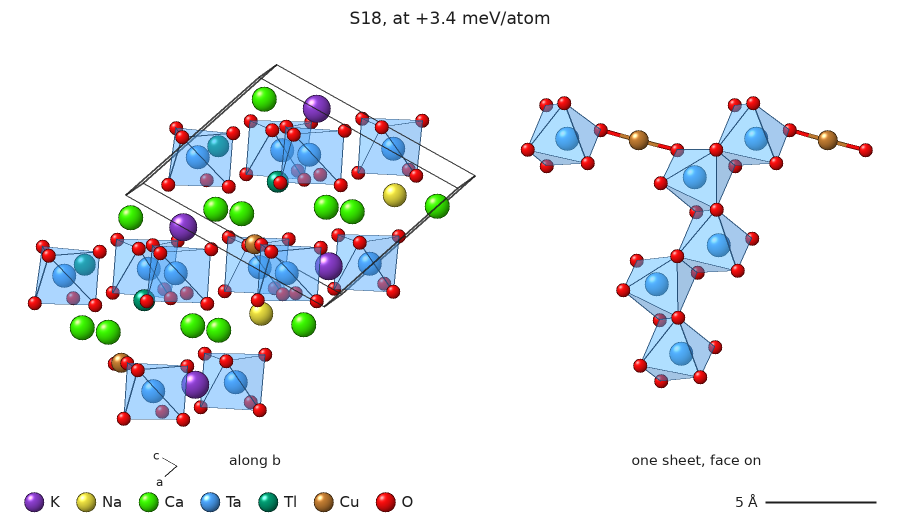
S18, at +3.4 meV/atom, seen along b (left) and as one sheet, face on (right), with its conventional cell outlined. Polyhedra are drawn round Ta, and the bonds of K, Na, Ca and Tl are left out.

S19, with 42 atoms in the cell that was calculated:
P1; a 8.155, b 9.170, c 10.395, α 111.6, β 103.6, γ 103.3
K 0.431 0.366 0.375
K 0.995 0.489 0.484
Na 0.871 0.032 0.043
Ca 0.473 0.128 0.770
Ca 0.485 0.802 0.157
Ca 0.138 0.463 0.101
Ca 0.151 0.132 0.494
Ca 0.805 0.796 0.439
Ca 0.817 0.478 0.824
Ta 0.306 0.799 0.429
Ta 0.318 0.460 0.828
Ta 0.974 0.137 0.764
Ta 0.989 0.801 0.168
Ta 0.647 0.477 0.102
Ta 0.653 0.132 0.502
Tl 0.540 0.705 0.715
Tl 0.169 0.908 0.898
Cu 0.597 0.159 0.158
O 0.739 0.172 0.727
O 0.079 0.415 0.847
O 0.031 0.181 0.963
O 0.398 0.694 0.905
O 0.241 0.568 0.353
O 0.594 0.087 0.297
O 0.546 0.854 0.412
O 0.219 0.763 0.199
O 0.409 0.503 0.063
O 0.746 0.744 0.184
O 0.698 0.512 0.297
O 0.052 0.032 0.245
O 0.918 0.906 0.690
O 0.272 0.419 0.630
O 0.214 0.189 0.747
O 0.884 0.094 0.532
O 0.072 0.834 0.395
O 0.413 0.079 0.516
O 0.354 0.844 0.629
O 0.721 0.362 0.571
O 0.594 0.236 0.021
O 0.929 0.766 0.969
O 0.882 0.527 0.077
O 0.552 0.423 0.867
K has 4 or 5 O at 2.71–3.14 Å; Na has 3 O at 2.18–2.47 Å; Ca has 6 O at 2.27–2.47 Å; Ta has 6 O at 1.85–2.25 Å; Tl has 3 O at 2.41–2.90 Å; Cu has 2 O at 1.80–1.81 Å.
Volume 15.67 Å³/atom. Energy +3.9 meV/atom.
By those neighbours, the K polyhedra share edges with one another and form chains; no two Na share an anion; the Ca polyhedra share edges with one another and form chains; the Ta polyhedra share edges with one another and form chains; no two Tl share an anion; no two Cu share an anion. All the bonds between cations and anions together form a three-dimensional network.

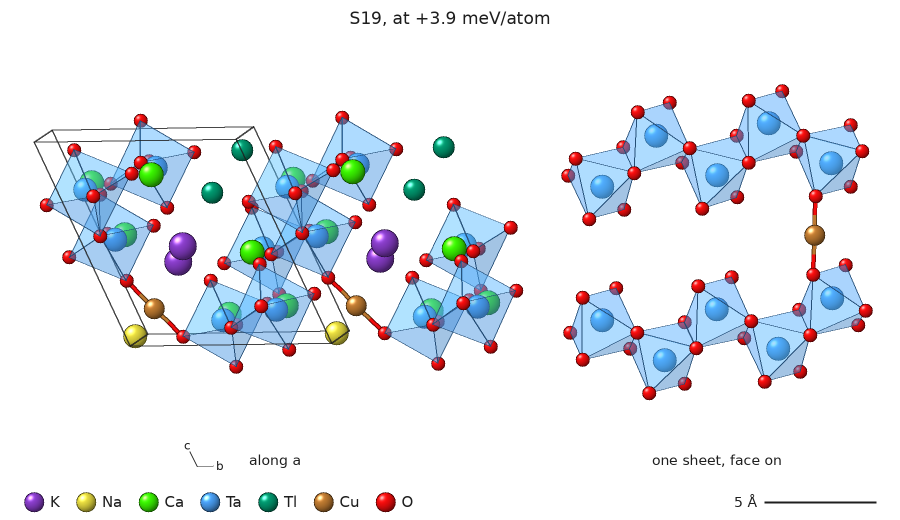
S19, at +3.9 meV/atom, seen along a (left) and as one sheet, face on (right), with its conventional cell outlined. Polyhedra are drawn round Ta, and the bonds of K, Na, Ca and Tl are left out.

S20, with 42 atoms in the cell that was calculated:
Cm; a 11.021, b 16.336, c 8.154, α 90.0, β 114.1, γ 90.0
K 2a 0.486 0.000 0.483
K 2a 0.965 0.000 0.743
Na 2a 0.723 0.000 0.309
Ca 4b 0.545 0.319 0.517
Ca 4b 0.715 0.823 0.856
Ca 4b 0.379 0.822 0.184
Ta 4b 0.383 0.812 0.688
Ta 4b 0.549 0.313 0.022
Ta 4b 0.714 0.814 0.357
Tl 2a 0.464 0.000 0.935
Tl 2a 0.054 0.000 0.203
Cu 2a 0.231 0.000 0.617
O 4b 0.553 0.278 0.256
O 4b 0.387 0.220 0.922
O 4b 0.412 0.391 0.957
O 4b 0.240 0.110 0.626
O 4b 0.515 0.893 0.749
O 4b 0.852 0.109 0.430
O 4b 0.373 0.780 0.452
O 4b 0.539 0.724 0.784
O 4b 0.722 0.777 0.592
O 4b 0.578 0.893 0.300
O 4b 0.183 0.891 0.086
O 4b 0.707 0.219 0.120
K has 4 O at 2.70–2.94 Å; Na has 4 O at 2.24–2.35 Å; Ca has 6 O at 2.27–2.42 Å; Ta has 6 O at 1.86–2.23 Å; Tl has 2 or 4 O at 2.53–2.69 Å; Cu has 2 O at 1.79 Å.
Volume 15.95 Å³/atom. Energy +4.0 meV/atom.
By those neighbours, no two K share an anion; no two Na share an anion; the Ca polyhedra share edges with one another and form chains; the Ta polyhedra share edges with one another and form chains; no two Tl share an anion; no two Cu share an anion. All the bonds between cations and anions together form a three-dimensional network.

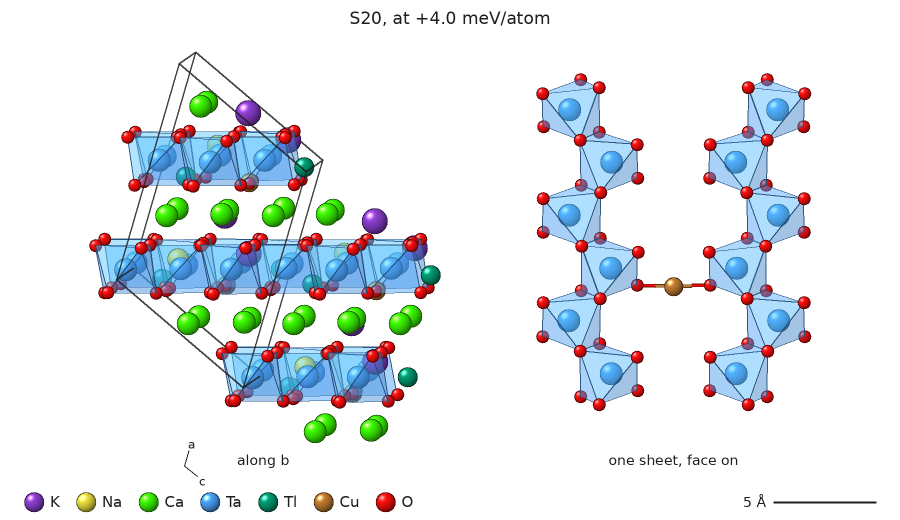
S20, at +4.0 meV/atom, seen along b (left) and as one sheet, face on (right), with its conventional cell outlined. Polyhedra are drawn round Ta, and the bonds of K, Na, Ca and Tl are left out.

S21, with 42 atoms in the cell that was calculated:
P1; a 8.156, b 8.314, c 10.693, α 81.5, β 70.3, γ 75.2
K 0.853 0.502 0.166
K 0.410 0.488 0.049
Na 0.188 0.484 0.715
Ca 0.573 0.150 0.385
Ca 0.477 0.854 0.235
Ca 0.914 0.140 0.714
Ca 0.812 0.856 0.564
Ca 0.246 0.135 0.050
Ca 0.147 0.855 0.896
Ta 0.749 0.129 0.054
Ta 0.646 0.870 0.903
Ta 0.081 0.127 0.382
Ta 0.976 0.866 0.228
Ta 0.416 0.127 0.721
Ta 0.312 0.871 0.563
Tl 0.175 0.487 0.389
Tl 0.612 0.508 0.579
Cu 0.787 0.498 0.833
O 0.327 0.057 0.393
O 0.856 0.944 0.903
O 0.978 0.285 0.510
O 0.609 0.712 0.045
O 0.787 0.288 0.903
O 0.439 0.713 0.437
O 0.538 0.059 0.045
O 0.731 0.942 0.215
O 0.662 0.054 0.730
O 0.187 0.933 0.236
O 0.303 0.282 0.851
O 0.924 0.711 0.375
O 0.129 0.284 0.235
O 0.777 0.712 0.767
O 0.869 0.061 0.377
O 0.067 0.937 0.549
O 0.993 0.060 0.063
O 0.521 0.946 0.568
O 0.637 0.288 0.178
O 0.277 0.713 0.709
O 0.447 0.292 0.578
O 0.089 0.711 0.100
O 0.204 0.059 0.714
O 0.403 0.933 0.887
K has 4 or 5 O at 2.72–3.16 Å; Na has 3 O at 2.19–2.46 Å; Ca has 6 O at 2.26–2.48 Å; Ta has 6 O at 1.85–2.24 Å; Tl has 3 or 4 O at 2.42–3.00 Å; Cu has 2 O at 1.80–1.81 Å.
Volume 15.68 Å³/atom. Energy +4.0 meV/atom.

The lowest state's formation energy from the elements is -2.847 eV per atom. It lies at +43.9 meV/atom against the lowest mixture of the competing phases that were tried. At 0 K in this potential, K2NaCa6Ta6Tl2CuO24 is unstable against decomposition into Tl2O, KTaO3, NaTaO3, Ca4Ta2O9 and Cu2O. In this potential, at 100, 200, 300 and 450 K K2NaCa6Ta6Tl2CuO24 is unstable, and would split into Ca4Ta2O9, Cu2O, KTaO3, NaTaO3 and Tl2O; at 600 K it is unstable, and would split into Ca4Ta2O9, Cu2O, K5Na3Ta8O24, KTaO3 and Tl2O; at 750 and 900 K it is unstable, and would split into Ca4Ta2O9, Ca5Ta4O15, Cu2O, K2CaTa2O7, K5Na3Ta8O24 and Tl2O.
